# The vibrations of GdTlSnS4

The nominal charges in GdTlSnS4 are Gd +3, Tl +1, Sn +4 and S -2. These are the harmonic vibrations of its low states, in a learned interatomic potential.

## S1, at 0.0 meV/atom

Harmonic phonons, in a supercell of 84 atoms: the mean frequency is 5.28 THz and the highest 11.62 THz.
At the few wave vectors tested for instability, no mode lies below 0.3i THz.
The zero-point energy is 32.8 meV/atom. The vibrational free energy is -29.0 meV/atom at 300 K and -350.9 at 900 K, with entropies of 4.36 and 7.55 k per atom.

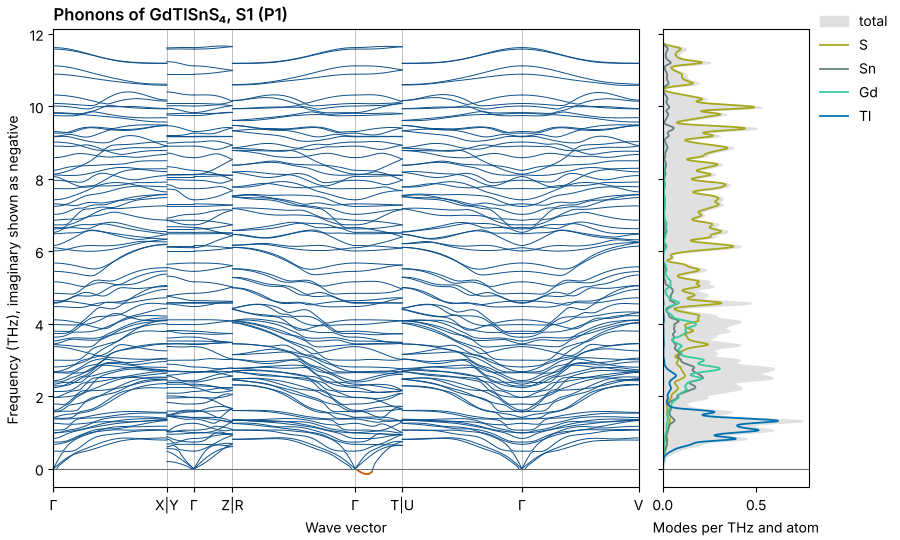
The phonon dispersion of S1, the lowest state, and its density of states by element, from finite displacements in a supercell of 448 atoms in the learned potential, with no splitting of longitudinal and transverse optical modes at Γ. A branch dips to 0.15i THz, but only where it is interpolated: at the wave vectors that the supercell holds, none is imaginary. The top tenth of the frequency range, which ends near 11.7 THz, is 82% S and 18% Sn by kinetic energy, and the lowest 15% of the modes are 81% Tl.

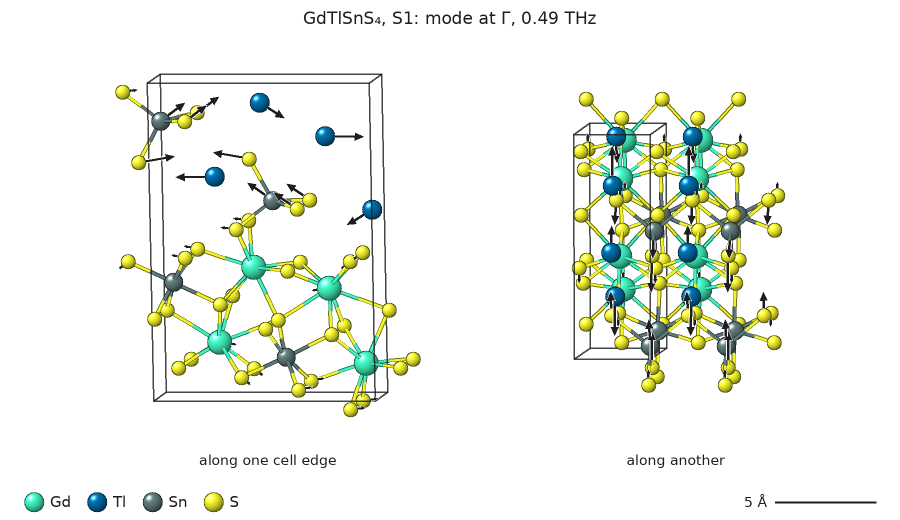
The lowest optical mode at Γ, in S1: 0.49 THz (16 cm⁻¹). By kinetic energy it is 70% Tl, 15% Sn and 13% S. The arrows give the atoms' displacements, much enlarged and seen along two edges of the cell. Those under 15% of the largest are left out.

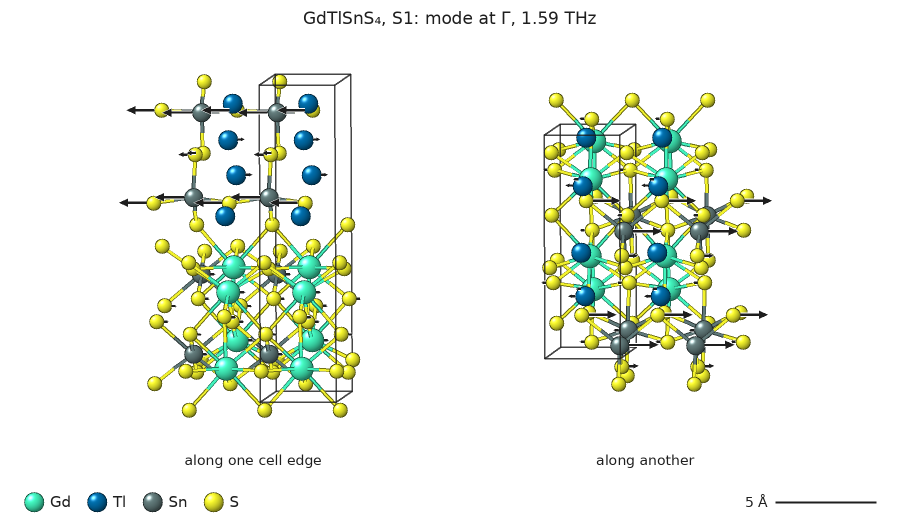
The mode at Γ in which Sn carries most of the motion, in S1: 1.59 THz (53 cm⁻¹). By kinetic energy it is 68% Sn and 19% S. The arrows give the atoms' displacements, much enlarged and seen along two edges of the cell. Those under 15% of the largest are left out.

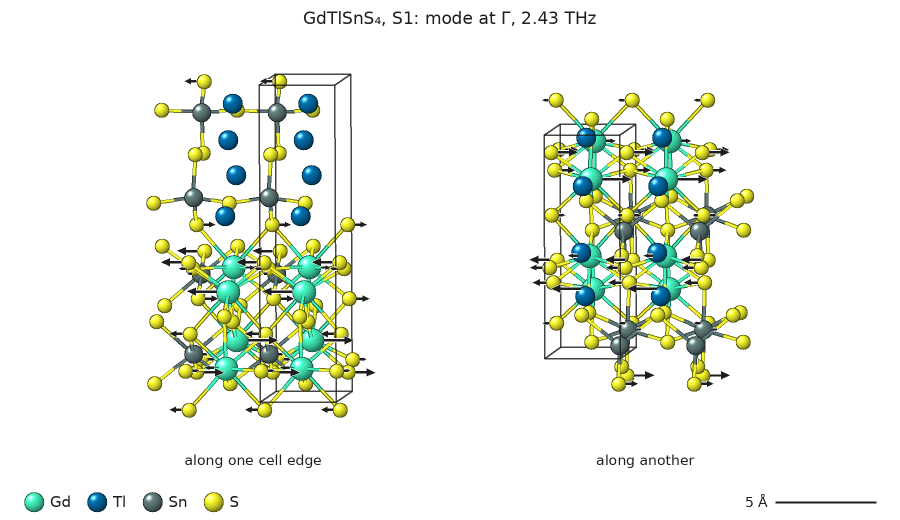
The mode at Γ in which Gd carries most of the motion, in S1: 2.43 THz (81 cm⁻¹). By kinetic energy it is 83% Gd and 14% S. The arrows give the atoms' displacements, much enlarged and seen along two edges of the cell. Those under 15% of the largest are left out.

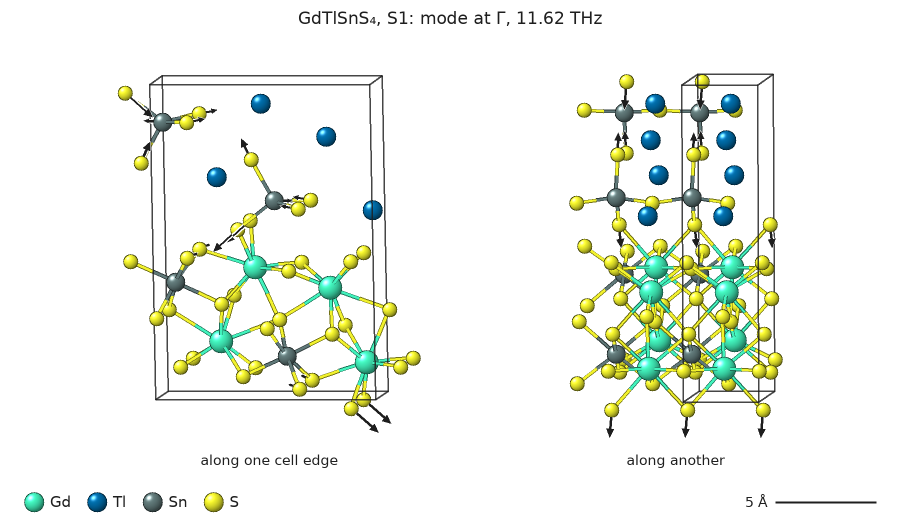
The highest mode at Γ, in S1: 11.62 THz (388 cm⁻¹). By kinetic energy it is 77% S and 23% Sn. The arrows give the atoms' displacements, much enlarged and seen along two edges of the cell. Those under 15% of the largest are left out.

## S2, at +3.7 meV/atom

Harmonic phonons, in a supercell of 168 atoms: the mean frequency is 5.24 THz and the highest 11.60 THz.
This small supercell only interpolates most wave vectors, so imaginary modes in it are weak evidence of instability. They came out at q = (0.5, 0.5, 0), 0.74i THz (its cell is too large to follow); q = (0.5, 0.5, 0.5), 0.74i THz (its cell is too large to follow); q = (0.5, 0, 0.5), 0.65i THz (its cell is too large to follow); q = (0.5, 0, 0), 0.65i THz (its cell is too large to follow).
On the mesh, 0.5% of the modes came out below 0.3i THz. Imaginary modes count as real in what follows.
The zero-point energy is 32.6 meV/atom. The vibrational free energy is -30.0 meV/atom at 300 K and -353.7 at 900 K, with entropies of 4.39 and 7.59 k per atom.

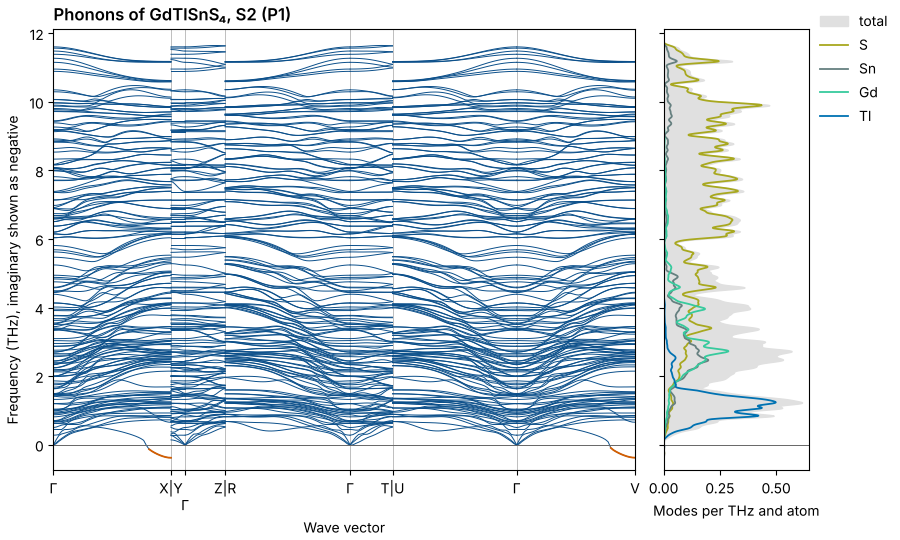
The phonon dispersion of S2, at +3.7 meV/atom, and its density of states by element, from finite displacements in a supercell of 896 atoms in the learned potential, with no splitting of longitudinal and transverse optical modes at Γ. Branches fall to 0.38i THz, though under 0.05% of the mesh's modes lie below 0.3i THz, so it is dynamically unstable. The top tenth of the frequency range, which ends near 11.7 THz, is 82% S and 18% Sn by kinetic energy.

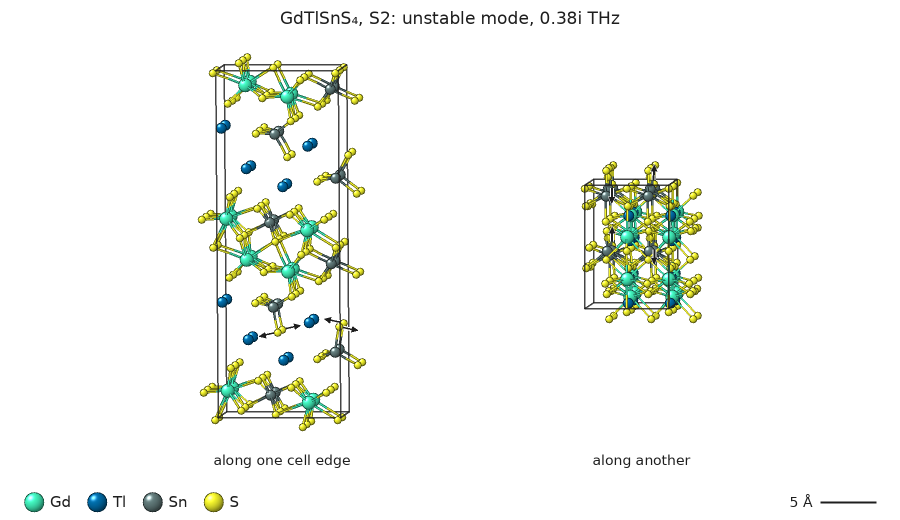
The softest mode of S2 among the wave vectors that the supercell holds, 0.38i THz at q = (0.5, 0, 0) in the primitive cell's axes, which is 73% S, 14% Tl and 13% Sn by kinetic energy. Moved along it and relaxed, the structure fell by 3.7 meV/atom. The arrows give the atoms' displacements, much enlarged and seen along two edges of the cell. Those under 15% of the largest are left out.

## S3, at +4.4 meV/atom

Harmonic phonons, in a supercell of 168 atoms: the mean frequency is 5.27 THz and the highest 11.67 THz.
This small supercell only interpolates most wave vectors, so imaginary modes in it are weak evidence of instability. They came out at q = (0, 0.5, 0.5), 0.31i THz (its cell is too large to follow).
The zero-point energy is 32.7 meV/atom. The vibrational free energy is -29.8 meV/atom at 300 K and -353.2 at 900 K, with entropies of 4.39 and 7.58 k per atom.

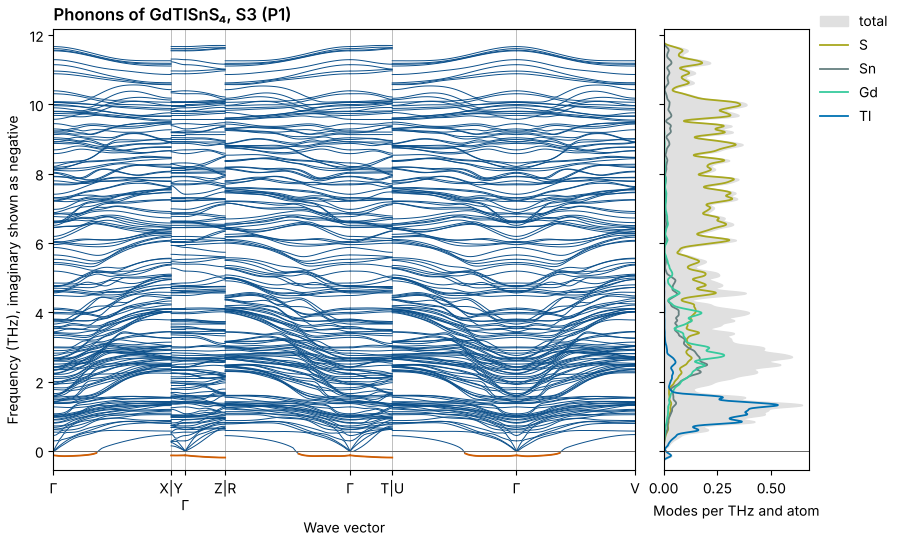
The phonon dispersion of S3, at +4.4 meV/atom, and its density of states by element, from finite displacements in a supercell of 896 atoms in the learned potential, with no splitting of longitudinal and transverse optical modes at Γ. The softest mode is 0.19i THz, too little to call it unstable. The top tenth of the frequency range, which ends near 11.7 THz, is 82% S and 18% Sn by kinetic energy, and the lowest 15% of the modes are 80% Tl.
